# Growing a film: the amorphous limit and substrates: GdTc4Pt12, polymorph F1

GdTc4Pt12 is treated as an alloy, with no charges.

Five copies of S1, of 102 atoms each, were melted in the learned potential at 2500 K, which is superheated and no melting point, and held there for 8 ps. Each liquid was relaxed as it stood, and also cooled from 1875 to 500 K at 43 K/ps and then relaxed.

To melt it, the crystal was expanded and heated in steps. The slowest element's mean square displacement in each step, as the median of the five, and then in each held liquid over its second half:
```
1200 K  0.21 Å²
1600 K  0.41 Å²
2000 K  2.05 Å²
2500 K  4.84 Å²
in the liquids: 7.5 9.8 9.4 4.3 2.4 Å²
```

Energies in meV/atom at 0 K. Strongest Bragg peak (S1 has 1.00; above 0.5 not counted as a glass).
```
melt  quench   E - E(S1)  V/V(S1)  Bragg peak
   1  at once     +207.5     1.05        0.18
   2  at once     +208.2     1.05        0.13
   3  at once     +200.8     1.05        0.24
   4  at once     +191.1     1.05        0.32
   5  at once     +175.9     1.04        0.18  one element hardly moved, left out
   1  cooled      +168.2     1.04        0.27
   2  cooled      +161.2     1.04        0.17
   3  cooled      +167.4     1.04        0.27
   4  cooled      +158.2     1.04        0.27
   5  cooled      +161.6     1.04        0.36  one element hardly moved, left out
at once: 4 glasses, lowest +191.1, mean +201.9, standard deviation 7.9
cooled: 4 glasses, lowest +158.2, mean +163.8, standard deviation 4.8
```

The samples are small and were cooled in picoseconds, so a real amorphous film would lie lower, and the limit is an upper bound. The standard deviation is between melts, and leaves out the error of the potential. Only lattices were compared, with nothing calculated of the interface or of reactions at it. Matches in large cells often arise by chance.

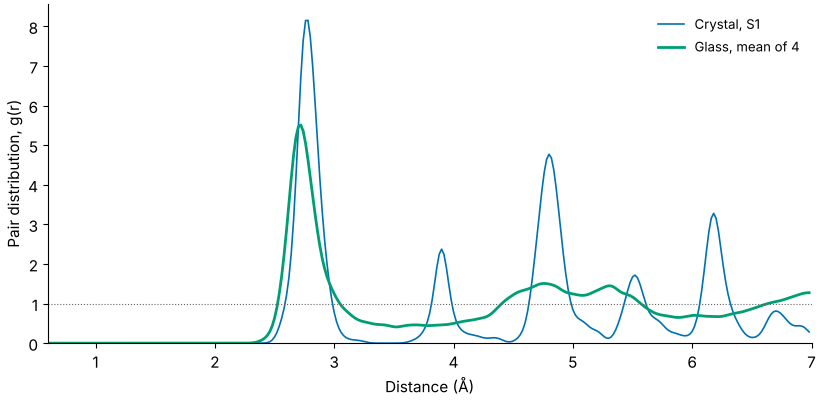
The pair distribution of all atoms in S1 and in the cooled glasses, broadened by 0.05 Å.

Each close polymorph's matches follow. Planes are indexed in the conventional cell on the first line, and a positive strain stretches the film.

```
F1: C2/m, a b c 16.285 3.896 16.524, angles 90.0 90.1 90.0, from DFT, at this ordering's positions with shared sites taken as one
substrate  face        film plane  cells, film:substrate  area (Å²)  film's strains (%)
SrTiO3     (1 1 0)     (1 0 0)                       1:3       64.4  +0.06 +0.03
GaP        (1 1 0)     (0 0 1)                       2:3       62.8  +0.20 -1.28
Si         (1 1 0)     (0 0 1)                       2:3       62.6  +0.11 -1.36
CaF2       (1 1 0)     (0 0 1)                       2:3       62.1  -0.29 -1.76
KTaO3      (0 0 1)     (0 0 1)                       2:4       63.4  +2.21 -2.20
LiF        (0 0 1)     (0 0 1)                       2:8       63.3  +2.09 -2.31
substrates that match: 9 of 29, the first 6 shown
```

```
F2: P2/m, a b c 10.145 3.895 14.045, angles 90.0 109.4 90.0, from DFT, at this ordering's positions with shared sites taken as one
substrate  face        film plane  cells, film:substrate  area (Å²)  film's strains (%)
GaAs       (1 1 1)     (1 0 0)                       1:4       55.3  +2.55 -1.47
Ge         (1 1 1)     (1 0 0)                       1:4       55.4  +2.64 -1.39
NaCl       (0 0 1)     (1 0 1)                       1:5       77.0  +0.77 -1.24
GaP        (1 1 1)     (1 0 1)                       1:6       76.9  +0.56 -1.27
Si         (1 1 1)     (1 0 1)                       1:6       76.7  +0.48 -1.35
CaF2       (1 1 1)     (1 0 1)                       1:6       76.1  +0.08 -1.75
substrates that match: 10 of 29, the first 6 shown
```

```
F3: Pm, a b c 10.136 3.899 14.071, angles 90.0 109.9 90.0, from DFT, at this ordering's positions with shared sites taken as one
substrate  face        film plane  cells, film:substrate  area (Å²)  film's strains (%)
GaAs       (1 1 1)     (1 0 0)                       1:4       55.3  +2.45 -1.65
Ge         (1 1 1)     (1 0 0)                       1:4       55.4  +2.53 -1.57
GaP        (1 1 1)     (1 0 1)                       1:6       76.9  +0.17 -1.37
Si         (1 1 1)     (1 0 1)                       1:6       76.7  +0.09 -1.45
NaCl       (0 0 1)     (1 0 1)                       1:5       77.0  +0.66 -1.62
CaF2       (1 1 1)     (1 0 1)                       1:6       76.1  -0.31 -1.85
substrates that match: 10 of 29, the first 6 shown
```

```
S260: C2/m, a b c 16.400 3.929 16.256, angles 90.0 90.0 90.0, from DFT
substrate  face        film plane  cells, film:substrate  area (Å²)  film's strains (%)
SrTiO3     (1 1 0)     (0 0 1)                       2:3       64.4  +0.81 -0.81
LiF        (0 0 1)     (2 0 -1)                      1:9       71.2  +1.22 -1.69
GaAs       (0 0 1)     (1 0 0)                       1:4       63.8  +1.67 -1.70
Ge         (0 0 1)     (1 0 0)                       1:4       63.9  +1.76 -1.62
KTaO3      (0 0 1)     (1 0 0)                       1:4       63.4  +1.35 -2.02
GaP        (1 1 0)     (0 0 1)                       2:3       62.8  -0.51 -2.11
substrates that match: 9 of 29, the first 6 shown
```

Those substrates' conventional cells, in Å, as relaxed in r²SCAN+rVV10:
```
SrTiO3   Pm-3m     3.897 3.897 3.897
GaP      F-43m     5.439 5.439 5.439
Si       Fd-3m     5.434 5.434 5.434
CaF2     Fm-3m     5.413 5.413 5.413
KTaO3    Pm-3m     3.982 3.982 3.982
LiF      Fm-3m     3.977 3.977 3.977
GaAs     F-43m     5.649 5.649 5.649
Ge       Fd-3m     5.654 5.654 5.654
NaCl     Fm-3m     5.551 5.551 5.551
```
